# Bound pairs of defects: LuTa3SeBr22, polymorph S2

The nominal charges in LuTa3SeBr22 are Lu +3, Ta +5, Se +4 and Br -1.

Defects of opposite charge attract, and two antisites that undo each other can sit side by side. So the cheapest neutral exchanges or pairs of vacancies were put in one cell and relaxed, the first on its chosen site and the second on the nearest site of its kind. A vacancy near its own interstitial wasn't tried. Such a pair may heal, but where it doesn't it can be much cheaper than the two apart. Such a cell is neutral, but its dipole still meets its images. That is taken away as for two point charges, of the size that the two have when apart, in the static permittivity, and half of it joins the error bar, taken at their nominal charges if those are larger.

The supercell of 81 atoms, the settings of VASP's r²SCAN+rVV10, the formation energy and the crystal's chemical potentials are those of the native point defects. There the perfect cell's energy was −1535.4937 eV, and HSE06's band edges gave E_v = −0.803 eV and a gap of 2.69 eV.

## The Se-on-Ta antisite with the Ta-on-Se antisite

The two sites are 6.15 Å apart in the perfect crystal. VASP printed this energy after each step of the relaxation, in eV, and then these last iterations.

```
   1 F= -.15339088E+04 E0= -.15339088E+04  d E =-.181615E-19
   1 F= -.15343748E+04 E0= -.15343748E+04  d E =-.320330E-61
   1 F= -.15345296E+04 E0= -.15345296E+04  d E =-.444494E-20
   1 F= -.15346163E+04 E0= -.15346163E+04  d E =-.743605E-15
   1 F= -.15346459E+04 E0= -.15346459E+04  d E =-.302429E-23
   1 F= -.15346580E+04 E0= -.15346580E+04  d E =-.150791E-29
   1 F= -.15346650E+04 E0= -.15346650E+04  d E =-.799521E-46
   1 F= -.15346700E+04 E0= -.15346700E+04  d E =-.162109E-51
   1 F= -.15346705E+04 E0= -.15346705E+04  d E =-.191885E-57
   1 F= -.15346733E+04 E0= -.15346733E+04  d E =-.444834E-47
   1 F= -.15346715E+04 E0= -.15346715E+04  d E =-.306020E-48
   1 F= -.15346747E+04 E0= -.15346747E+04  d E =-.223998E-42

       N       E                     dE             d eps       ncg     rms          rms(c)
...
DAV:   6    -0.153467874056E+04    0.56297E-02   -0.23181E-02   928   0.354E-01    0.651E-01
DAV:   7    -0.153467495730E+04    0.37833E-02   -0.44117E-02   968   0.426E-01    0.229E-01
DAV:   8    -0.153467550344E+04   -0.54615E-03   -0.18516E-02   696   0.277E-01    0.336E-01
DAV:   9    -0.153467472135E+04    0.78209E-03   -0.56235E-03   872   0.130E-01    0.225E-01
DAV:  10    -0.153467471762E+04    0.37338E-05   -0.20775E-03   712   0.997E-02    0.110E-01
DAV:  11    -0.153467468542E+04    0.32197E-04   -0.37104E-04   424   0.658E-02
   1 F= -.15346747E+04 E0= -.15346747E+04  d E =-.223998E-42

  free  energy   TOTEN  =     -1534.67468542 eV
  energy  without entropy=    -1534.67468542  energy(sigma->0) =    -1534.67468542
```

With the other k-point the same atoms gave this.

```
   1 F= -.15346618E+04 E0= -.15346618E+04  d E =-.148420E-16
```

Among the native defects, the two relaxed states gave these values.

| State | E_defect − E_perfect (eV) | Far atoms' constant (V) | E_corr (eV) | E_f against the pure elements, at E_F = 0 (eV) |
|---|---|---|---|---|
| Se-on-Ta antisite at −1 | 40.533 | −0.029 | 0.162 | 7.24 |
| Ta-on-Se antisite at +1 | −39.806 | 0.015 | 0.176 | −6.18 |

The pair's cell lies −1534.6747 − (−1535.4937) = 0.819 eV from the perfect one, and its largest force ended at 0.027 eV/Å. The relaxation and the second sampling of k took 67 min of wall time on 16 CPU cores. Far apart the two are cheapest at charges −1 and +1, where they cost (40.533) + (0.162) + (−39.806) + (0.176) = 1.065 eV, counting each one's difference and its correction. Two such point charges attract by 0.363 eV among their images and by 0.351 eV alone, so +0.012 eV is added to the pair's cell. Their binding energy is 1.065 − (0.831) = 0.23 ± 0.15 eV, where a positive value means that they attract. The error bar covers the k-points, the corrections and the three relaxations, and leaves out strain between images and the functional. An exchange adds and removes nothing, so the pair costs 0.83 eV under any conditions.

## The Lu-on-Se antisite with the Se-on-Lu antisite

The two sites are 4.01 Å apart in the perfect crystal. VASP printed this energy after each step of the relaxation, in eV, and then these last iterations.

```
   1 F= -.15336217E+04 E0= -.15336217E+04  d E =-.402518E-54
   1 F= -.15346112E+04 E0= -.15346112E+04  d E =-.153461E+04
   2 F= -.15347316E+04 E0= -.15347316E+04  d E =-.153473E+04
   3 F= -.15347617E+04 E0= -.15347617E+04  d E =-.153476E+04
   4 F= -.15347901E+04 E0= -.15347901E+04  d E =-.153479E+04
   5 F= -.15348016E+04 E0= -.15348016E+04  d E =-.153480E+04
   6 F= -.15348049E+04 E0= -.15348049E+04  d E =-.153480E+04
   7 F= -.15348071E+04 E0= -.15348071E+04  d E =-.153481E+04
   8 F= -.15348088E+04 E0= -.15348088E+04  d E =-.153481E+04
   9 F= -.15348097E+04 E0= -.15348097E+04  d E =-.153481E+04
  10 F= -.15348103E+04 E0= -.15348103E+04  d E =-.153481E+04
  11 F= -.15348104E+04 E0= -.15348104E+04  d E =-.153481E+04
  12 F= -.15348106E+04 E0= -.15348106E+04  d E =-.153481E+04
  13 F= -.15348106E+04 E0= -.15348106E+04  d E =-.153481E+04
   1 F= -.15348108E+04 E0= -.15348108E+04  d E =-.937180E-47

       N       E                     dE             d eps       ncg     rms          rms(c)
DAV:   1    -0.153488005616E+04   -0.15349E+04   -0.17592E+00   744   0.255E+00    0.253E+00
DAV:   2    -0.153483435731E+04    0.45699E-01   -0.23274E-01   748   0.119E+00    0.883E-01
DAV:   3    -0.153480998623E+04    0.24371E-01   -0.76142E-02   872   0.667E-01    0.343E-01
DAV:   4    -0.153481067091E+04   -0.68468E-03   -0.49101E-02   840   0.385E-01    0.213E-01
DAV:   5    -0.153481091476E+04   -0.24385E-03   -0.68924E-03   724   0.145E-01    0.198E-01
DAV:   6    -0.153481076771E+04    0.14705E-03   -0.10969E-03   680   0.679E-02
   1 F= -.15348108E+04 E0= -.15348108E+04  d E =-.937180E-47

  free  energy   TOTEN  =     -1534.81076771 eV
  energy  without entropy=    -1534.81076771  energy(sigma->0) =    -1534.81076771
```

With the other k-point the same atoms gave this.

```
   1 F= -.15347909E+04 E0= -.15347909E+04  d E =-.918218E-16
```

Among the native defects, the two relaxed states gave these values.

| State | E_defect − E_perfect (eV) | Far atoms' constant (V) | E_corr (eV) | E_f against the pure elements, at E_F = 0 (eV) |
|---|---|---|---|---|
| Lu-on-Se antisite at −1 | −29.855 | 0.001 | 0.192 | −5.72 |
| Se-on-Lu antisite at +1 | 30.589 | −0.001 | 0.192 | 6.84 |

The pair's cell lies −1534.8108 − (−1535.4937) = 0.683 eV from the perfect one, and its largest force ended at 0.035 eV/Å. The relaxation and the second sampling of k took 19 min of wall time on 16 CPU cores. Far apart the two are cheapest at charges −1 and +1, where they cost (−29.855) + (0.192) + (30.589) + (0.192) = 1.119 eV, counting each one's difference and its correction. Two such point charges attract by 0.560 eV among their images and by 0.536 eV alone, so +0.024 eV is added to the pair's cell. Their binding energy is 1.119 − (0.707) = 0.41 ± 0.12 eV, where a positive value means that they attract. The error bar covers the k-points, the corrections and the three relaxations, and leaves out strain between images and the functional. An exchange adds and removes nothing, so the pair costs 0.71 eV under any conditions.

At the undoped crystal's Fermi level at 600 K a lone defect can take another charge. In their lowest charges there, the two cost 1.12 eV when Br-rich and 0.97 eV when Br-poor, so against those the neutral pair is bound by 0.41 and 0.26 eV. A charged pair wasn't tried, and could bind more.

## The Lu-on-Ta antisite with the Ta-on-Lu antisite

The two sites are 7.53 Å apart in the perfect crystal. VASP printed this energy after each step of the relaxation, in eV, and then these last iterations.

```
   1 F= -.15295193E+04 E0= -.15295097E+04  d E =-.193283E-01
   1 F= -.15322652E+04 E0= -.15322636E+04  d E =-.310756E-02
   1 F= -.15327204E+04 E0= -.15327204E+04  d E =-.869498E-04
   1 F= -.15329667E+04 E0= -.15329667E+04  d E =-.176148E-07
   1 F= -.15330209E+04 E0= -.15330209E+04  d E =-.598603E-09
   1 F= -.15330762E+04 E0= -.15330762E+04  d E =-.275424E-12
   1 F= -.15330861E+04 E0= -.15330861E+04  d E =-.271166E-12
   1 F= -.15331016E+04 E0= -.15331016E+04  d E =-.178849E-12
   1 F= -.15331097E+04 E0= -.15331097E+04  d E =-.326805E-13
   1 F= -.15331177E+04 E0= -.15331177E+04  d E =-.694303E-13
   1 F= -.15331218E+04 E0= -.15331218E+04  d E =-.566394E-13
   1 F= -.15330309E+04 E0= -.15330309E+04  d E =-.250113E-11
   1 F= -.15331224E+04 E0= -.15331224E+04  d E =-.729439E-20
   1 F= -.15331253E+04 E0= -.15331253E+04  d E =-.540999E-16
   1 F= -.15331289E+04 E0= -.15331289E+04  d E =-.616158E-19
   1 F= -.15330632E+04 E0= -.15330632E+04  d E =-.196025E-10
   1 F= -.15331289E+04 E0= -.15331289E+04  d E =-.231230E-19
   1 F= -.15331295E+04 E0= -.15331295E+04  d E =-.232562E-14
   1 F= -.15331317E+04 E0= -.15331317E+04  d E =-.387123E-19

       N       E                     dE             d eps       ncg     rms          rms(c)
DAV:   1    -0.153313168522E+04   -0.15331E+04   -0.60996E-04   376   0.778E-02    0.214E-02
DAV:   2    -0.153313170487E+04   -0.19647E-04   -0.27097E-04   364   0.381E-02    0.226E-02
DAV:   3    -0.153313170967E+04   -0.47989E-05   -0.11133E-04   376   0.245E-02
   1 F= -.15331317E+04 E0= -.15331317E+04  d E =-.387123E-19

  free  energy   TOTEN  =     -1533.13170967 eV
  energy  without entropy=    -1533.13170967  energy(sigma->0) =    -1533.13170967
```

With the other k-point the same atoms gave this.

```
   1 F= -.15331382E+04 E0= -.15331382E+04  d E =-.272464E-14
```

Among the native defects, the two relaxed states gave these values.

| State | E_defect − E_perfect (eV) | Far atoms' constant (V) | E_corr (eV) | E_f against the pure elements, at E_F = 0 (eV) |
|---|---|---|---|---|
| Lu-on-Ta antisite at −1 | 10.857 | 0.000 | 0.191 | 0.73 |
| Ta-on-Lu antisite at +1 | −8.575 | 0.015 | 0.176 | 1.92 |

The pair's cell lies −1533.1317 − (−1535.4937) = 2.362 eV from the perfect one, and its largest force ended at 0.059 eV/Å. The relaxation and the second sampling of k took 339 min of wall time on 16 CPU cores. Far apart the two are cheapest at charges −1 and +1, where they cost (10.857) + (0.191) + (−8.575) + (0.176) = 2.649 eV, counting each one's difference and its correction. Two such point charges attract by 0.279 eV among their images and by 0.283 eV alone, so −0.004 eV is added to the pair's cell. Their binding energy is 2.649 − (2.358) = 0.29 ± 0.21 eV, where a positive value means that they attract. The error bar covers the k-points, the corrections and the three relaxations, and leaves out strain between images and the functional. An exchange adds and removes nothing, so the pair costs 2.36 eV under any conditions.

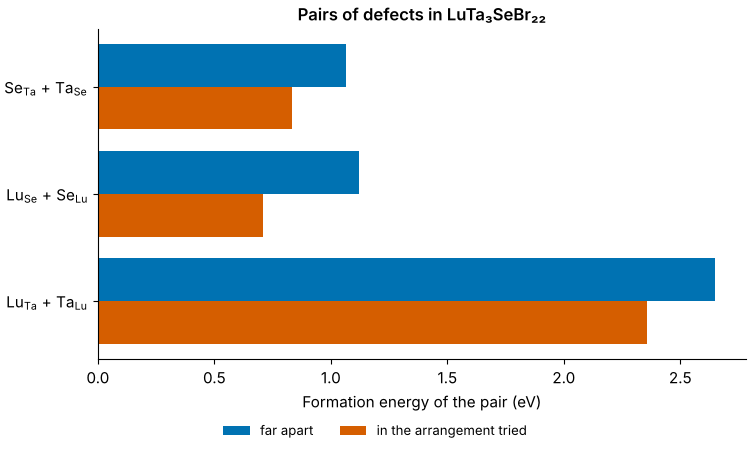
Each neutral pair's formation energy with its two defects far apart, and with the second on the nearest site of its kind to the first one's chosen site, which needn't be the closest pair in the crystal. The difference is their binding energy. A subscript is the site.

One arrangement of each pair was tried: the first defect on its chosen site, and the second on the nearest to that, which needn't be its own best. Another may bind more strongly.
